# Inelastic neutron scattering: K7Na7Tl7Ag7Hg8O18, polymorph F1

The nominal charges in K7Na7Tl7Ag7Hg8O18 are K +1, Na +1, Tl +1, Ag +1, Hg +1 and O -2.

The phonons here are calculated in the learned interatomic potential that was used for the structure search.

A neutron that creates a phonon loses that phonon's energy, so the scattering at each momentum transfer Q maps the spectrum. For one mode of angular frequency ω and eigenvector e, the strength is |Σ b·exp(−Q·U·Q/2)·(Q·e)/√m|²·(n + 1)·ħ/(2ω). Σ runs over the primitive cell's N atoms, b is the natural element's coherent scattering length in pymatgen's table, U the atom's mean square displacement, m its mass and n the mode's occupation. The dynamical matrix is taken at Q with the atoms' positions in its phases, so e already holds the phase factor through which the atoms interfere. S(Q, E) is the sum of the strengths in an energy bin, averaged over the directions of Q, and divided by N and by the bin's width. Modes under 0.1 THz are left out.

Polymorph F1's values are those of ordering F1-1 (P1, 54 atoms) alone. It stands for 100% of the weight at 300 K, which is its own and that of any other orderings that weren't calculated and are assigned to it. It is periodic, so disorder among the sites isn't included.

## Polymorph F1

The phonons are the learned potential's, from a supercell of 2268 atoms. In each of 40 shells of Q, 0.25 1/Å thick, 100 vectors were drawn at random. The table gives S(Q, E) in thousandths of fm² per meV and atom, averaged over ranges of Q in 1/Å. Empty rows are skipped. Below the optical modes the scattering comes from few of the vectors, and is the least sure. Warming fills the low modes, but its thermal factor also weakens every one-phonon line, so the warm spectrum can lie under the cold one at high energies.

| Energy (meV) | 20 K, Q 0 to 2 | 20 K, Q 2 to 4 | 20 K, Q 4 to 6 | 20 K, Q 6 to 8 | 20 K, Q 8 to 10 | 300 K, Q 2 to 10 |
| --- | --- | --- | --- | --- | --- | --- |
| 0.0 to 2.1 | 3.8 | 48.6 | 118.7 | 237.2 | 366.1 | 706.7 |
| 2.1 to 4.2 | 8.8 | 98.1 | 257.8 | 474.3 | 715.6 | 959.2 |
| 4.2 to 6.3 | 9.6 | 95.4 | 238.5 | 444.5 | 676.1 | 743.6 |
| 6.3 to 8.4 | 7.4 | 72.4 | 173.6 | 328.5 | 499.0 | 463.9 |
| 8.4 to 10.4 | 5.6 | 46.2 | 115.0 | 214.2 | 317.8 | 245.1 |
| 10.4 to 12.5 | 2.9 | 24.5 | 57.7 | 109.5 | 164.0 | 103.4 |
| 12.5 to 14.6 | 2.5 | 20.2 | 49.1 | 88.6 | 127.2 | 74.0 |
| 14.6 to 16.7 | 2.1 | 19.2 | 42.8 | 79.3 | 115.1 | 61.3 |
| 16.7 to 18.8 | 2.0 | 18.3 | 41.9 | 76.0 | 111.0 | 56.6 |
| 18.8 to 20.9 | 1.9 | 17.5 | 40.1 | 72.5 | 100.3 | 47.3 |
| 20.9 to 23.0 | 1.3 | 12.6 | 28.3 | 49.4 | 73.8 | 33.8 |
| 23.0 to 25.1 | 1.5 | 11.9 | 28.0 | 50.7 | 71.5 | 31.5 |
| 25.1 to 27.2 | 1.5 | 11.4 | 27.8 | 49.9 | 70.3 | 29.5 |
| 27.2 to 29.3 | 2.3 | 17.5 | 40.9 | 72.6 | 102.0 | 42.7 |
| 29.3 to 31.3 | 1.2 | 7.8 | 19.8 | 33.6 | 48.4 | 19.2 |
| 31.3 to 33.4 | 1.7 | 9.6 | 25.5 | 45.2 | 63.3 | 24.3 |
| 33.4 to 35.5 | 1.5 | 9.0 | 23.5 | 41.2 | 55.9 | 21.4 |
| 35.5 to 37.6 | 2.1 | 12.3 | 32.8 | 55.2 | 77.4 | 29.6 |
| 37.6 to 39.7 | 2.0 | 10.6 | 28.0 | 48.7 | 68.3 | 25.5 |
| 39.7 to 41.8 | 1.4 | 7.7 | 21.1 | 35.8 | 50.8 | 18.7 |
| 41.8 to 43.9 | 0.9 | 4.5 | 12.7 | 21.8 | 30.2 | 11.5 |
| 43.9 to 46.0 | 1.1 | 5.6 | 15.7 | 26.6 | 36.8 | 13.5 |
| 46.0 to 48.1 | 0.5 | 3.1 | 9.3 | 14.4 | 22.1 | 7.8 |
| 48.1 to 50.2 | 0.5 | 3.1 | 8.9 | 16.4 | 22.5 | 8.1 |
| 50.2 to 52.2 | 0.4 | 2.0 | 5.8 | 10.4 | 15.1 | 5.2 |
| 52.2 to 54.3 | 0.6 | 3.7 | 9.9 | 16.8 | 24.4 | 8.5 |
| 54.3 to 56.4 | 0.7 | 3.8 | 10.0 | 17.5 | 25.1 | 8.9 |
| 56.4 to 58.5 | 0.8 | 3.9 | 10.1 | 17.6 | 25.4 | 9.0 |
| 58.5 to 60.6 | 0.7 | 3.6 | 9.3 | 17.1 | 23.3 | 8.2 |
| 60.6 to 62.7 | 0.4 | 2.0 | 5.8 | 9.4 | 13.8 | 4.8 |
| 62.7 to 64.8 | 0.3 | 1.8 | 4.6 | 8.5 | 11.1 | 3.8 |
| 64.8 to 66.9 | 0.3 | 1.6 | 4.6 | 7.0 | 11.2 | 3.5 |
| 69.0 to 71.1 | 0.6 | 3.0 | 8.3 | 13.5 | 20.1 | 6.0 |
| 71.1 to 73.1 | 0.0 | 0.1 | 0.1 | 0.1 | 0.2 | 0.0 |
| 73.1 to 75.2 | 0.3 | 1.4 | 3.8 | 5.9 | 10.3 | 2.6 |
| 75.2 to 77.3 | 0.2 | 1.5 | 3.9 | 6.5 | 9.9 | 2.8 |
| 77.3 to 79.4 | 0.1 | 0.5 | 1.3 | 2.3 | 3.2 | 1.0 |
| 79.4 to 81.5 | 0.2 | 0.9 | 2.4 | 3.1 | 5.7 | 1.6 |

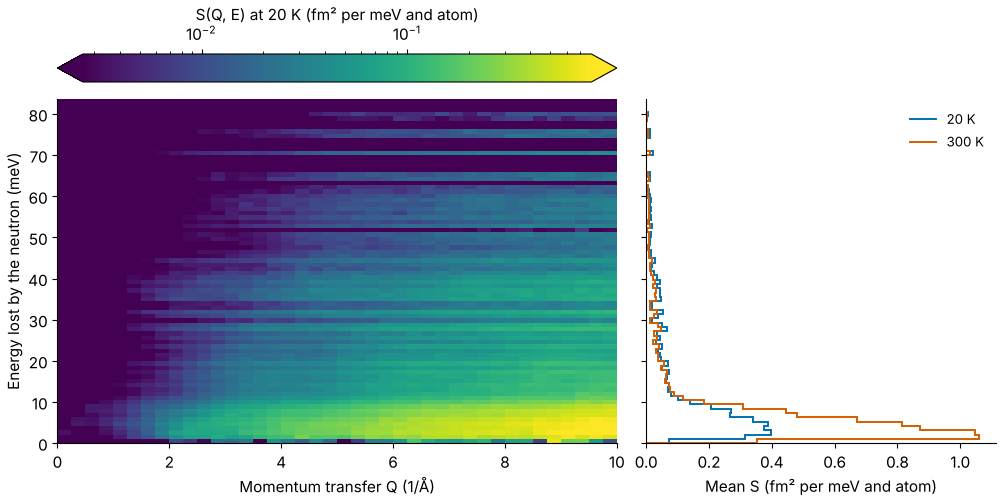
The coherent one-phonon scattering by a powder of F1 at 20 K (left, on a logarithmic scale), and its mean over Q from 2 to 10 1/Å at two temperatures (right). The speckle comes from sampling 100 vectors in each shell of Q.

These are the peaks of the mean spectrum at 20 K. A peak is a bin, 1.04 meV wide, that stands over three combined standard errors above the dip between it and any higher one. The search starts after the first bin that lies wholly above 0.1 THz, and at most the ten highest are listed.

| Energy (meV) | THz | S (fm² per meV and atom) | Standard error of S over ten batches of directions |
| --- | --- | --- | --- |
| 2.6 | 0.63 | 0.3965 | ±0.0060 |
| 14.1 | 3.41 | 0.0737 | ±0.0005 |
| 17.2 | 4.17 | 0.0722 | ±0.0006 |
| 19.3 | 4.67 | 0.0689 | ±0.0008 |
| 23.5 | 5.68 | 0.0510 | ±0.0005 |
| 25.6 | 6.19 | 0.0443 | ±0.0005 |
| 27.7 | 6.70 | 0.0651 | ±0.0009 |
| 31.9 | 7.71 | 0.0523 | ±0.0007 |
| 35.0 | 8.46 | 0.0457 | ±0.0008 |
| 39.2 | 9.47 | 0.0432 | ±0.0008 |

## Limits

As a test, six supercells were drawn from the harmonic phonons' own distribution of displacements, with zero-point motion. This is the rms force that the harmonic constants miss in them, as a share of the whole, at the first of 100, 300 and 600 K where it passes 40%. The test's supercell is smaller than the phonons', and has harmonic constants of its own. A large share need not shift an element's mean frequency much.

| T (K) | All atoms of F1 | O | Na | K | Ag | Hg | Tl |
| --- | --- | --- | --- | --- | --- | --- | --- |
| 300 | 37% | 36% | 34% | 44% | 46% | 33% | 37% |
| 600 | 51% | 49% | 55% | 58% | 56% | 53% | 43% |

The bars cover the sampling alone. Incoherent scattering, absorption, scattering by several phonons and the modes' widths are left out, as is which Q and E an instrument can reach. In F1 51% of the rms force at 600 K isn't harmonic, so its values at that temperature and above are rough. For Ag in F1 46% of the rms force isn't harmonic at 300 K, so that element's motion is rough from there. No separate long-range electric term is added to the phonons, so the splitting of longitudinal from transverse optical modes is missing at Γ and rough near it. Neutrons are strongly absorbed by natural Hg, and that absorption is left out.
